# Piezoelectricity, polarisation and second harmonics: Sr4Cu8Si5Se3O24, polymorph S12

The nominal charges in Sr4Cu8Si5Se3O24 are Sr +2, Cu +1, Si +4, Se +4 and O -2.

## Strained cells

The point group 1 has no inversion centre, so a strain can polarise the crystal. The relaxed cell was strained in each of the six ways, in both senses, with the atoms held at their fractional places. Each cell gave its polarisation as a Berry phase, its stress and its forces, in r²SCAN+rVV10 in our DFT code, on a mesh of 5×5×3 k-points. Shears are engineering strains, and a positive stress is a tension. The phases are along the cell's three vectors, in cycles, and only their changes mean anything. For each cell our DFT code printed the axis, the mesh, and the electronic, ionic and total phases, and returned the stress in GPa, as xx, yy, zz, yz, xz and xy, and the forces in eV/Å:

```
strain xx +1%
b1 5×5×3 -0.24725230 186.06272075 185.81546845
b2 5×5×3 0.16226744 184.74356612 184.90583356
b3 5×5×3 0.21863671 235.67656869 235.89520540
stress 2.1454 0.8158 0.8912 0.0140 0.0375 0.1251
O1 0.40420 -0.19579 0.02737
O2 0.03809 -0.00364 -0.03829
O3 0.20479 0.07365 -0.21453
O4 -0.24697 -0.11467 -0.16558
O5 -0.02244 -0.00425 -0.00865
O6 0.31407 -0.09079 0.00371
O7 -0.24619 -0.12996 0.03098
O8 -0.04671 0.01494 -0.04076
O9 -0.09654 0.01110 -0.11781
O10 -0.11291 -0.08605 0.07233
O11 -0.02873 0.00520 -0.00504
O12 -0.10775 -0.01501 0.12413
O13 -0.18426 -0.05766 -0.11839
O14 0.10852 0.05615 -0.06268
O15 -0.09742 0.05657 -0.04311
O16 -0.17062 -0.08609 0.06727
O17 0.08263 -0.08029 0.02952
O18 0.27383 0.04802 0.15204
O19 -0.05251 -0.04610 0.12501
O20 0.18384 -0.08003 -0.05869
O21 0.10673 0.02708 -0.07676
O22 0.02833 0.00114 0.01930
O23 -0.05384 0.04781 -0.08199
O24 0.09969 0.05063 0.08271
Si1 -0.18261 0.14836 0.03686
Si2 0.00713 -0.01597 0.20615
Si3 -0.13978 0.30066 -0.01458
Si4 0.00973 0.01436 0.01565
Si5 -0.06451 -0.03106 -0.18617
Cu1 0.02375 -0.00199 0.02962
Cu2 -0.01302 0.02932 0.00081
Cu3 -0.00216 0.00175 -0.00908
Cu4 0.00779 0.00667 0.00757
Cu5 -0.00592 0.01481 -0.00090
Cu6 -0.01130 -0.01681 -0.00466
Cu7 0.02603 0.03132 0.02134
Cu8 -0.03055 -0.00494 -0.00139
Se1 0.37085 0.07894 -0.02579
Se2 -0.05808 0.07710 0.20286
Se3 -0.25476 -0.03141 -0.00331
Sr1 -0.01327 -0.01033 -0.01044
Sr2 -0.09350 0.02605 0.04514
Sr3 0.00026 -0.02287 0.02835
Sr4 0.04610 0.00409 -0.04011

strain xx -1%
b1 5×5×3 -0.25206214 186.06272075 185.81065861
b2 5×5×3 0.16828509 184.74356612 184.91185121
b3 5×5×3 0.21831190 235.67656869 235.89488059
stress -2.2751 -0.8602 -0.9458 -0.0052 -0.0319 -0.1399
O1 -0.43135 0.21291 -0.02928
O2 -0.03928 0.00184 0.03547
O3 -0.21842 -0.08032 0.22878
O4 0.25489 0.12325 0.17380
O5 0.02438 0.00052 0.00881
O6 -0.34749 0.10630 -0.00065
O7 0.26741 0.14628 -0.03295
O8 0.04160 -0.01549 0.04152
O9 0.09856 -0.01519 0.12134
O10 0.11602 0.08597 -0.07758
O11 0.03203 -0.00894 0.01063
O12 0.11816 0.01973 -0.13158
O13 0.18834 0.06661 0.13324
O14 -0.11516 -0.06112 0.07393
O15 0.09499 -0.05996 0.04047
O16 0.17425 0.09285 -0.07667
O17 -0.08126 0.08824 -0.02916
O18 -0.28581 -0.05453 -0.17247
O19 0.05374 0.05174 -0.13068
O20 -0.18638 0.08928 0.06275
O21 -0.11488 -0.02574 0.08711
O22 -0.03024 0.00010 -0.01690
O23 0.05409 -0.04836 0.08554
O24 -0.10412 -0.05296 -0.08742
Si1 0.20873 -0.16942 -0.03867
Si2 0.00082 0.01915 -0.22834
Si3 0.15737 -0.32835 0.02022
Si4 -0.01241 -0.01626 -0.01852
Si5 0.07872 0.03008 0.20843
Cu1 -0.02482 0.00342 -0.03084
Cu2 0.01335 -0.03195 -0.00048
Cu3 -0.00157 -0.00048 0.01016
Cu4 -0.01194 -0.00746 -0.00833
Cu5 0.00938 -0.01476 0.00393
Cu6 0.01294 0.01641 0.00362
Cu7 -0.02404 -0.03309 -0.02126
Cu8 0.03165 0.00412 0.00268
Se1 -0.39670 -0.09618 0.02130
Se2 0.06174 -0.08170 -0.21972
Se3 0.26650 0.03683 -0.00211
Sr1 0.01620 0.01401 0.01267
Sr2 0.10041 -0.02658 -0.04612
Sr3 -0.00238 0.02382 -0.03186
Sr4 -0.04802 -0.00461 0.04519

strain yy +1%
b1 5×5×3 -0.24917150 186.06272075 185.81354925
b2 5×5×3 0.16819594 184.74356612 184.91176206
b3 5×5×3 0.22286103 235.67656869 235.89942972
stress 0.8135 2.4003 0.9914 0.2076 -0.0261 -0.1096
O1 0.06848 -0.04443 0.01445
O2 0.05537 0.26036 0.06180
O3 0.04729 0.02154 -0.04100
O4 -0.03500 -0.02399 -0.04779
O5 0.05634 -0.19830 0.11319
O6 -0.03679 0.13722 0.07297
O7 -0.10165 -0.09052 0.00982
O8 -0.06906 0.20948 0.04647
O9 -0.00606 -0.06446 -0.05750
O10 -0.04136 -0.13234 0.02185
O11 0.00968 -0.06386 -0.04495
O12 0.02715 0.08852 0.09182
O13 -0.04344 -0.03060 -0.00641
O14 0.04132 0.05161 -0.05058
O15 -0.14651 0.26228 -0.15918
O16 -0.08154 -0.01089 0.03221
O17 0.11227 -0.18598 0.10387
O18 0.01446 0.01488 -0.02160
O19 -0.09838 -0.03013 0.09540
O20 0.09610 0.12583 0.07543
O21 0.00542 0.09578 0.01725
O22 0.02877 -0.29528 0.09848
O23 0.00634 0.01653 -0.00161
O24 0.04494 0.07025 0.04392
Si1 0.04443 -0.09565 -0.15086
Si2 0.03101 -0.00344 -0.12853
Si3 -0.04175 -0.14297 -0.14756
Si4 -0.10463 0.03853 -0.04185
Si5 0.14234 -0.09907 0.10678
Cu1 -0.02075 0.00345 -0.02964
Cu2 0.01219 -0.02012 -0.00246
Cu3 -0.01962 0.01996 -0.00238
Cu4 -0.00003 -0.01491 -0.02202
Cu5 -0.00208 -0.00419 0.01357
Cu6 -0.00348 -0.00368 -0.00385
Cu7 0.02572 -0.04178 -0.03447
Cu8 0.02159 -0.02719 -0.01635
Se1 0.15406 -0.18905 0.00024
Se2 -0.12445 0.25344 0.06050
Se3 -0.12338 0.25235 -0.04160
Sr1 0.04615 -0.08145 -0.01036
Sr2 0.00770 0.00709 -0.01040
Sr3 -0.01479 -0.00905 -0.01027
Sr4 0.01561 -0.02578 0.00321

strain yy -1%
b1 5×5×3 -0.25005715 186.06272075 185.81266360
b2 5×5×3 0.16240987 184.74356612 184.90597600
b3 5×5×3 0.21410691 235.67656869 235.89067560
stress -0.8625 -2.5676 -1.0497 -0.2185 0.0276 0.1331
O1 -0.07017 0.03450 -0.01732
O2 -0.06014 -0.28678 -0.07739
O3 -0.04829 -0.01886 0.03806
O4 0.03188 0.01630 0.04594
O5 -0.05938 0.20339 -0.12061
O6 0.04335 -0.14437 -0.07733
O7 0.10970 0.09687 -0.00887
O8 0.07597 -0.23738 -0.05579
O9 0.00185 0.07217 0.05863
O10 0.04548 0.13138 -0.01875
O11 -0.01403 0.07264 0.04726
O12 -0.02998 -0.09374 -0.09875
O13 0.04457 0.03508 0.01016
O14 -0.04208 -0.04792 0.05884
O15 0.15891 -0.28119 0.16747
O16 0.08349 -0.00475 -0.03902
O17 -0.12572 0.20549 -0.11186
O18 -0.01504 -0.01941 0.01949
O19 0.10795 0.02062 -0.09917
O20 -0.10074 -0.13737 -0.08453
O21 -0.00542 -0.09838 -0.02011
O22 -0.03436 0.33663 -0.10481
O23 -0.00812 -0.01208 -0.00135
O24 -0.04726 -0.07533 -0.04457
Si1 -0.04999 0.10126 0.16588
Si2 -0.03379 0.00693 0.13950
Si3 0.04472 0.16277 0.16239
Si4 0.10922 -0.03218 0.04558
Si5 -0.15069 0.11329 -0.10792
Cu1 0.02153 -0.00309 0.03052
Cu2 -0.00808 0.02795 0.00203
Cu3 0.01930 -0.02229 0.00163
Cu4 0.00049 0.02000 0.02434
Cu5 0.00378 0.00447 -0.01215
Cu6 0.00316 0.00132 0.00406
Cu7 -0.02348 0.04537 0.04048
Cu8 -0.02386 0.03141 0.01859
Se1 -0.16857 0.21011 0.00137
Se2 0.14018 -0.27396 -0.06339
Se3 0.13363 -0.28429 0.04433
Sr1 -0.04814 0.09314 0.01299
Sr2 -0.01141 -0.00968 0.01311
Sr3 0.01729 0.01406 0.01112
Sr4 -0.01772 0.02589 -0.00003

strain zz +1%
b1 5×5×3 -0.25099919 186.06272075 185.81172156
b2 5×5×3 0.16678798 184.74356612 184.91035410
b3 5×5×3 0.21550465 235.67656869 235.89207333
stress 0.8896 0.9940 2.3712 0.1196 0.1878 0.0600
O1 0.00306 0.00164 0.01762
O2 0.07574 -0.05534 -0.17980
O3 0.03755 0.02548 -0.14527
O4 -0.12098 -0.06307 -0.10952
O5 -0.06968 -0.07146 -0.23147
O6 -0.02413 0.05322 0.08615
O7 -0.01820 -0.03653 -0.03403
O8 -0.05461 0.02310 -0.03177
O9 -0.11490 0.09374 -0.25872
O10 -0.07374 -0.13747 0.16746
O11 0.00910 0.00277 -0.32089
O12 0.01389 0.02767 0.15490
O13 -0.12158 -0.00180 -0.00865
O14 0.04167 0.08945 0.02058
O15 -0.05089 -0.01653 -0.07920
O16 -0.05230 -0.05077 -0.06803
O17 0.04268 -0.01846 0.04700
O18 0.14208 -0.02193 -0.03060
O19 0.00811 -0.06168 0.17428
O20 0.04423 0.07359 0.08771
O21 0.10339 0.06008 -0.15157
O22 0.01250 0.01484 0.08029
O23 -0.15070 0.10431 -0.38252
O24 0.10972 0.07444 0.22508
Si1 0.20944 -0.09260 0.19545
Si2 0.00562 0.08848 -0.02879
Si3 0.15189 -0.12452 0.21246
Si4 0.14853 -0.02240 0.04572
Si5 -0.09727 0.07931 0.09484
Cu1 -0.00082 0.00113 0.03035
Cu2 -0.00940 -0.00496 0.01097
Cu3 0.00178 -0.00668 -0.01657
Cu4 -0.02224 0.03046 -0.00088
Cu5 -0.00421 0.02320 0.01580
Cu6 -0.01676 -0.01341 0.00527
Cu7 0.01710 0.02631 -0.00501
Cu8 -0.00934 0.00059 0.00331
Se1 0.06878 -0.09494 0.30922
Se2 -0.00045 0.04255 0.29789
Se3 -0.26162 -0.02498 -0.11435
Sr1 0.01706 0.01222 -0.05730
Sr2 0.00526 -0.03053 -0.03212
Sr3 -0.00175 0.01853 -0.00757
Sr4 0.00640 -0.01708 0.01229

strain zz -1%
b1 5×5×3 -0.24823055 186.06272075 185.81449020
b2 5×5×3 0.16377777 184.74356612 184.90734389
b3 5×5×3 0.22143214 235.67656869 235.89800083
stress -0.9475 -1.0470 -2.5277 -0.1276 -0.2004 -0.0647
O1 -0.00351 -0.00316 -0.01789
O2 -0.08434 0.06301 0.19207
O3 -0.03595 -0.02468 0.14538
O4 0.12476 0.06576 0.10813
O5 0.08115 0.06857 0.26300
O6 0.02589 -0.05322 -0.08614
O7 0.02356 0.04022 0.03771
O8 0.05574 -0.02320 0.03000
O9 0.12737 -0.10417 0.26379
O10 0.08108 0.14214 -0.17405
O11 -0.01072 -0.01123 0.36651
O12 -0.01490 -0.02714 -0.15352
O13 0.13068 0.00387 0.00166
O14 -0.04541 -0.09714 -0.02907
O15 0.05342 0.02102 0.07426
O16 0.05092 0.05566 0.08237
O17 -0.04401 0.02049 -0.04285
O18 -0.15153 0.02401 0.04088
O19 -0.00899 0.06814 -0.17463
O20 -0.04348 -0.07721 -0.09198
O21 -0.11596 -0.05918 0.16657
O22 -0.01276 -0.01777 -0.08146
O23 0.16632 -0.11384 0.41145
O24 -0.12159 -0.08136 -0.24295
Si1 -0.22872 0.09616 -0.22097
Si2 -0.00641 -0.09274 0.02902
Si3 -0.16579 0.12960 -0.24497
Si4 -0.16709 0.02925 -0.05269
Si5 0.11128 -0.09079 -0.10060
Cu1 0.00045 -0.00025 -0.03152
Cu2 0.01159 0.00450 -0.01115
Cu3 -0.00223 0.00809 0.01930
Cu4 0.02214 -0.03213 -0.00131
Cu5 0.00538 -0.02495 -0.01258
Cu6 0.01660 0.01323 -0.01002
Cu7 -0.01576 -0.02823 0.00620
Cu8 0.00864 -0.00154 -0.00411
Se1 -0.07467 0.10019 -0.35269
Se2 0.00303 -0.04573 -0.31232
Se3 0.28638 0.03514 0.12096
Sr1 -0.01718 -0.01156 0.05971
Sr2 -0.00772 0.03383 0.03541
Sr3 -0.00137 -0.01871 0.00980
Sr4 -0.00626 0.01706 -0.01470

strain yz +2%
b1 5×5×3 -0.24848591 186.06272075 185.81423484
b2 5×5×3 0.17330354 184.74356612 184.91686966
b3 5×5×3 0.21941824 235.67656869 235.89598693
stress -0.0073 0.3779 0.1991 1.8244 0.1169 -0.0445
O1 -0.05436 0.03294 -0.04566
O2 0.06399 0.08631 -0.05488
O3 -0.10886 -0.11065 0.11611
O4 -0.17192 -0.10687 -0.15834
O5 -0.08386 0.20112 -0.19272
O6 -0.07937 0.18081 0.15171
O7 0.06680 0.01619 -0.08368
O8 -0.07336 0.06094 0.09463
O9 0.13867 -0.17229 0.22506
O10 0.17871 0.08053 -0.30024
O11 -0.05459 -0.06694 0.07942
O12 0.24411 0.32660 0.03976
O13 -0.09832 -0.04706 -0.01874
O14 -0.09747 -0.14390 0.18150
O15 0.05247 -0.33348 0.00523
O16 0.13273 0.17382 -0.20545
O17 -0.01803 0.16274 -0.04804
O18 0.07144 0.01742 -0.04039
O19 0.13767 0.19523 -0.19273
O20 0.09091 0.15575 0.13291
O21 -0.07112 0.02316 0.10580
O22 0.02305 0.19789 -0.00023
O23 0.09534 -0.07913 0.24100
O24 0.10059 0.09335 0.18048
Si1 -0.25136 -0.31590 -0.23805
Si2 0.46479 -0.29045 0.18724
Si3 -0.12083 -0.30734 -0.26892
Si4 -0.45418 -0.08604 0.01320
Si5 -0.32593 0.22792 0.18956
Cu1 -0.00429 -0.03155 0.01396
Cu2 0.00024 0.02637 -0.00221
Cu3 0.00285 0.01310 -0.00674
Cu4 0.02635 -0.07876 0.05976
Cu5 -0.02004 -0.00191 0.07948
Cu6 -0.00536 -0.01084 -0.08856
Cu7 0.01052 -0.02877 0.02815
Cu8 0.00768 -0.02414 0.00085
Se1 0.00631 -0.04839 -0.18331
Se2 0.24951 0.16890 0.09454
Se3 -0.02224 -0.12036 -0.07688
Sr1 0.02066 -0.01745 0.02900
Sr2 -0.01952 -0.04354 -0.06379
Sr3 -0.00893 0.01455 0.03311
Sr4 -0.04145 0.01015 -0.01289

strain yz -2%
b1 5×5×3 -0.25076052 186.06272075 185.81196023
b2 5×5×3 0.15728299 184.74356612 184.90084911
b3 5×5×3 0.21762790 235.67656869 235.89419659
stress -0.0460 -0.4747 -0.2952 -1.8402 -0.1225 0.0407
O1 0.05462 -0.03732 0.04349
O2 -0.07538 -0.10563 0.05985
O3 0.10135 0.10951 -0.11780
O4 0.17774 0.11260 0.16134
O5 0.07615 -0.17413 0.17364
O6 0.08960 -0.19723 -0.16589
O7 -0.06354 -0.01453 0.08577
O8 0.08138 -0.06526 -0.09594
O9 -0.13166 0.16926 -0.21862
O10 -0.16989 -0.06902 0.29137
O11 0.05017 0.06826 -0.06282
O12 -0.24976 -0.34092 -0.05276
O13 0.10637 0.05280 0.02288
O14 0.08609 0.13509 -0.16871
O15 -0.04160 0.33176 0.00871
O16 -0.12618 -0.16519 0.19640
O17 0.01117 -0.16287 0.03719
O18 -0.07579 -0.01934 0.04103
O19 -0.12430 -0.17827 0.18403
O20 -0.09618 -0.17805 -0.15278
O21 0.07036 -0.03556 -0.10602
O22 -0.02598 -0.19706 -0.01402
O23 -0.09272 0.07663 -0.23716
O24 -0.11135 -0.09918 -0.18693
Si1 0.23643 0.33675 0.26006
Si2 -0.46360 0.28497 -0.15738
Si3 0.11573 0.33160 0.28232
Si4 0.45224 0.08676 0.00118
Si5 0.32918 -0.23711 -0.20684
Cu1 0.00377 0.03029 -0.01299
Cu2 0.00077 -0.02714 0.00164
Cu3 -0.00267 -0.01487 0.00780
Cu4 -0.02695 0.07626 -0.05880
Cu5 0.02272 0.00474 -0.08307
Cu6 0.00423 0.00957 0.09360
Cu7 -0.00837 0.02912 -0.02239
Cu8 -0.00962 0.02395 -0.00205
Se1 -0.01223 0.04723 0.17435
Se2 -0.24655 -0.16860 -0.10916
Se3 0.03741 0.12457 0.08724
Sr1 -0.02201 0.01841 -0.02541
Sr2 0.02110 0.05105 0.07295
Sr3 0.00831 -0.01832 -0.04474
Sr4 0.03946 -0.00554 0.01546

strain xz +2%
b1 5×5×3 -0.25167963 186.06272075 185.81104112
b2 5×5×3 0.16840210 184.74356612 184.91196822
b3 5×5×3 0.21807855 235.67656869 235.89464724
stress 0.0197 -0.0782 0.3345 0.1266 1.7922 -0.0586
O1 0.05015 -0.02787 0.05809
O2 -0.11252 0.08867 0.19718
O3 -0.45658 -0.11857 0.11622
O4 -0.31384 -0.15672 -0.28052
O5 -0.04751 -0.06904 -0.14938
O6 0.06780 -0.08399 -0.02786
O7 0.06673 0.06137 -0.07578
O8 -0.07947 -0.10701 -0.09797
O9 -0.29765 0.15037 -0.31024
O10 0.22704 0.17396 -0.23639
O11 -0.05144 -0.04165 0.05427
O12 0.33542 0.23216 -0.02873
O13 -0.26067 -0.07157 -0.23463
O14 -0.16192 -0.10590 0.12317
O15 -0.11226 0.06955 -0.12580
O16 0.17766 0.12832 -0.17398
O17 0.07493 -0.04723 0.06953
O18 0.34889 0.07027 0.32953
O19 0.25018 0.12084 -0.03650
O20 -0.11239 0.10238 0.14075
O21 -0.22272 -0.08691 0.27884
O22 0.00132 0.02815 0.02999
O23 -0.18067 0.07735 -0.36096
O24 0.16241 0.10789 0.24724
Si1 0.05667 -0.18095 0.38113
Si2 0.36899 0.42334 0.06080
Si3 -0.03413 -0.13591 0.33928
Si4 0.05505 -0.46059 0.35200
Si5 -0.28709 -0.34515 -0.17196
Cu1 0.02515 0.00814 0.03722
Cu2 0.00518 -0.04466 -0.00130
Cu3 0.01085 -0.02137 -0.03622
Cu4 -0.00481 0.04611 -0.02123
Cu5 -0.00552 0.00153 0.01773
Cu6 0.01611 -0.00406 -0.00601
Cu7 0.02854 0.06176 0.04361
Cu8 -0.01645 0.02182 -0.00940
Se1 -0.04628 -0.01137 0.10281
Se2 0.41809 0.23677 -0.04678
Se3 0.06201 -0.01971 -0.62551
Sr1 -0.01557 0.01062 0.04003
Sr2 0.06500 -0.03336 0.01019
Sr3 -0.00130 0.01650 0.01953
Sr4 -0.05337 -0.06425 0.00800

strain xz -2%
b1 5×5×3 -0.24768031 186.06272075 185.81504044
b2 5×5×3 0.16199715 184.74356612 184.90556327
b3 5×5×3 0.21878466 235.67656869 235.89535335
stress -0.1198 0.0293 -0.4423 -0.1130 -1.8133 0.0386
O1 -0.04950 0.02778 -0.06196
O2 0.10790 -0.08282 -0.18545
O3 0.45039 0.11480 -0.08719
O4 0.33875 0.17452 0.30228
O5 0.05170 0.06732 0.15998
O6 -0.06403 0.08448 0.02497
O7 -0.06299 -0.05743 0.07253
O8 0.07904 0.11141 0.10310
O9 0.31899 -0.16433 0.33744
O10 -0.21052 -0.16064 0.21753
O11 0.05038 0.03310 -0.04695
O12 -0.33261 -0.23162 0.01585
O13 0.28854 0.08631 0.26394
O14 0.14234 0.09290 -0.09941
O15 0.11418 -0.07284 0.12028
O16 -0.16535 -0.11619 0.15797
O17 -0.07818 0.05339 -0.07000
O18 -0.37939 -0.07607 -0.35170
O19 -0.25739 -0.11037 0.01688
O20 0.10750 -0.09729 -0.13561
O21 0.19098 0.08131 -0.24647
O22 0.00063 -0.02578 -0.02376
O23 0.19250 -0.08215 0.38845
O24 -0.17827 -0.12037 -0.27434
Si1 -0.07401 0.17361 -0.40273
Si2 -0.37909 -0.43169 -0.08972
Si3 0.01783 0.12876 -0.35461
Si4 -0.08404 0.46499 -0.35604
Si5 0.31258 0.33649 0.19666
Cu1 -0.02739 -0.00816 -0.04206
Cu2 -0.00527 0.04312 0.00136
Cu3 -0.01080 0.02373 0.03905
Cu4 0.00070 -0.04582 0.01952
Cu5 0.00820 -0.00332 -0.01697
Cu6 -0.01722 0.00428 0.00694
Cu7 -0.02959 -0.06986 -0.04791
Cu8 0.01863 -0.02428 0.00909
Se1 0.04229 0.00888 -0.10911
Se2 -0.42322 -0.23479 -0.00006
Se3 -0.01555 0.03499 0.62009
Sr1 0.02021 -0.01083 -0.03294
Sr2 -0.05972 0.03092 -0.01201
Sr3 0.00041 -0.01548 -0.02168
Sr4 0.04947 0.06505 -0.00519

strain xy +2%
b1 5×5×3 -0.25627097 186.06272075 185.80644978
b2 5×5×3 0.16780027 184.74356612 184.91136639
b3 5×5×3 0.22035977 235.67656869 235.89692846
stress 0.2175 -0.2813 0.0977 -0.0376 -0.0457 1.6642
O1 -0.43034 0.28741 -0.01010
O2 0.01459 0.16131 0.10298
O3 0.16651 0.12169 -0.11699
O4 -0.28108 -0.14927 -0.18949
O5 -0.04472 0.09328 -0.08340
O6 -0.14471 -0.01596 -0.06398
O7 -0.25610 -0.23544 0.06730
O8 0.07570 -0.13961 -0.09681
O9 0.09891 -0.01115 0.14702
O10 -0.17845 -0.09934 0.17417
O11 0.02301 0.06534 -0.01613
O12 -0.00500 0.01112 0.21448
O13 -0.13387 -0.06180 -0.08687
O14 0.13181 0.10671 -0.09449
O15 0.18688 -0.33399 0.08273
O16 -0.21073 -0.20929 0.10823
O17 -0.17115 0.24444 -0.05196
O18 0.12143 0.06840 0.08617
O19 -0.13139 -0.23978 0.12980
O20 -0.17177 0.31316 0.12952
O21 0.01957 0.04599 -0.06083
O22 -0.05603 0.05231 0.02253
O23 0.07334 -0.02620 0.03203
O24 0.08099 0.08490 0.09362
Si1 0.30374 0.05518 -0.19020
Si2 -0.00770 0.09992 0.42857
Si3 0.60252 -0.04723 -0.14890
Si4 0.04852 -0.29142 -0.47208
Si5 -0.03095 0.26148 -0.33570
Cu1 -0.00940 -0.01656 0.01575
Cu2 0.01431 -0.09320 -0.00923
Cu3 0.00168 -0.05445 -0.01463
Cu4 0.00076 -0.04998 0.04433
Cu5 0.01099 -0.00690 -0.02994
Cu6 -0.02779 -0.00720 0.00659
Cu7 0.02352 0.06567 0.04030
Cu8 0.00405 -0.00098 0.00087
Se1 0.14994 0.34502 -0.01014
Se2 0.15827 -0.29667 0.24787
Se3 -0.01697 -0.20880 -0.04751
Sr1 -0.00983 0.07693 -0.01846
Sr2 0.04091 0.04742 0.00941
Sr3 -0.04424 -0.04454 0.04169
Sr4 0.01025 0.03207 -0.07810

strain xy -2%
b1 5×5×3 -0.24307430 186.06272075 185.81964645
b2 5×5×3 0.16296708 184.74356612 184.90653320
b3 5×5×3 0.21662484 235.67656869 235.89319352
stress -0.3124 0.2030 -0.1519 0.0477 0.0515 -1.6700
O1 0.39275 -0.27079 0.00833
O2 -0.01613 -0.16153 -0.10132
O3 -0.17752 -0.12414 0.12065
O4 0.28956 0.15446 0.19603
O5 0.04509 -0.08785 0.07796
O6 0.13261 0.01916 0.06321
O7 0.29535 0.26168 -0.07154
O8 -0.07541 0.13421 0.09725
O9 -0.09672 0.01571 -0.14039
O10 0.19133 0.10868 -0.17817
O11 -0.02398 -0.06819 0.02227
O12 0.00601 -0.01641 -0.23601
O13 0.14249 0.07138 0.09768
O14 -0.14257 -0.10920 0.10995
O15 -0.17632 0.30708 -0.07767
O16 0.22410 0.22387 -0.12523
O17 0.15744 -0.21647 0.04488
O18 -0.12565 -0.07243 -0.09368
O19 0.14238 0.25693 -0.13972
O20 0.15325 -0.29606 -0.12146
O21 -0.02308 -0.04686 0.06253
O22 0.05683 -0.04928 -0.02290
O23 -0.07468 0.02832 -0.02947
O24 -0.08461 -0.08960 -0.09942
Si1 -0.29954 -0.07883 0.19726
Si2 0.00344 -0.09863 -0.43365
Si3 -0.58770 0.01064 0.15650
Si4 -0.02621 0.29030 0.47666
Si5 0.01171 -0.25671 0.34516
Cu1 0.01365 0.01798 -0.01309
Cu2 -0.01151 0.08462 0.00611
Cu3 -0.00174 0.05685 0.01407
Cu4 -0.00386 0.04703 -0.04429
Cu5 -0.01228 0.00574 0.03143
Cu6 0.03148 0.00723 -0.00708
Cu7 -0.02071 -0.07047 -0.04130
Cu8 -0.00585 -0.00253 0.00036
Se1 -0.18924 -0.35976 0.01089
Se2 -0.14205 0.27442 -0.25992
Se3 0.02219 0.21219 0.05052
Sr1 0.01228 -0.07509 0.01614
Sr2 -0.03772 -0.05292 -0.00730
Sr3 0.03978 0.04483 -0.04263
Sr4 -0.00860 -0.02954 0.08041
```

A change of one cycle is a polarisation of one electron's charge times that vector over the volume. For the strain yy the phases change by 0.00089, 0.00579, 0.00875 over 2%. Multiplying by the unstrained vectors, dividing by 595.60 Å³ and by the strain, and taking 1 e/Å² as 16.022 C/m² gives -0.008, 0.017, 0.133 C/m² along x, y and z. Here and below a 3×6 matrix has the polarisation along x, y and z as rows and the strains xx, yy, zz, yz, xz and xy as columns. With the atoms held, and averaged over the symmetry, the piezoelectric tensor e in C/m² is:

```
 0.062  -0.008  -0.034  -0.011  -0.028  -0.069
-0.062   0.017   0.058   0.076   0.034   0.015
 0.005   0.133  -0.090   0.014  -0.005   0.028
```

Real atoms don't stay put. The strain's forces on them, Λ, shift them by Φ⁻¹Λ, where Φ is the force constants, and the Born charges turn those shifts into a polarisation. The shifts, in Å for a strain of 1, are the following for one atom of each site, along x, y and z:

| Site | xx | yy | zz | yz | xz | xy |
| --- | --- | --- | --- | --- | --- | --- |
| O1 | 3.30 0.76 1.80 | 0.53 -0.19 2.41 | 0.34 -1.16 -1.18 | -0.59 0.32 -2.22 | 1.15 0.01 1.63 | -0.24 1.18 -1.86 |
| O2 | 2.22 1.30 0.19 | 0.59 2.73 -1.58 | 0.65 -0.84 -0.88 | 0.09 0.77 -1.31 | 0.88 -0.19 0.73 | 1.29 0.45 0.24 |
| O3 | 2.77 -2.11 -1.92 | 0.90 -0.37 -0.14 | 0.53 -0.06 -0.75 | 0.00 -1.58 0.19 | -1.70 0.39 0.57 | -0.71 1.53 -0.12 |
| O4 | -0.50 -0.49 0.76 | 1.04 -0.41 -0.52 | 0.02 0.73 -2.36 | -0.61 -0.38 -0.82 | -1.19 -0.19 0.50 | -1.43 0.63 0.74 |
| O5 | 1.99 0.62 0.70 | 1.04 -2.12 -0.30 | -1.20 -1.93 -1.37 | -1.64 -1.01 -1.03 | 0.62 -0.34 0.35 | -0.86 1.34 0.09 |
| O6 | 2.63 0.54 -1.20 | 0.58 -0.57 0.52 | 0.18 -0.73 0.28 | 0.04 -0.21 0.03 | -0.16 -0.23 0.78 | -0.12 0.97 0.26 |
| O7 | -2.07 -0.06 1.81 | -1.05 -1.04 1.01 | 0.87 -1.13 -2.76 | 1.11 -1.29 -1.90 | -0.20 0.28 0.09 | -0.52 -0.13 1.32 |
| O8 | -1.06 -0.39 0.12 | 1.33 0.35 -1.47 | -0.67 0.49 -1.33 | -0.53 -0.62 1.31 | -0.64 0.13 -0.29 | 1.42 -0.12 -0.91 |
| O9 | 0.98 0.91 -0.47 | -0.23 -0.31 -0.07 | 0.61 0.46 -0.19 | -0.26 -0.79 0.68 | -0.19 0.35 -0.16 | 0.49 -0.85 0.29 |
| O10 | 0.80 -0.24 -1.15 | 0.42 -0.75 -0.23 | 0.32 -0.88 0.84 | 0.18 0.53 0.24 | 0.91 0.22 -0.34 | -0.49 -0.41 0.54 |
| O11 | -1.86 -0.82 0.39 | -0.79 -2.71 -0.24 | 2.76 0.30 -1.07 | -0.22 0.86 -0.41 | 0.05 -0.65 0.57 | -0.01 -1.13 -0.09 |
| O12 | 1.20 0.87 0.69 | -0.66 1.87 0.83 | 0.83 -0.62 1.64 | -0.17 1.26 -0.09 | 1.37 -0.21 0.31 | 0.62 -0.11 0.24 |
| O13 | -2.29 -2.61 -0.71 | -0.08 -1.63 0.28 | 0.23 2.02 3.26 | 0.88 0.16 0.57 | -0.42 -0.12 -1.10 | -0.96 -0.12 -0.33 |
| O14 | -2.02 -0.63 0.79 | -0.70 0.51 -0.15 | 0.59 1.03 2.30 | 1.50 -1.21 0.75 | -0.59 0.55 -0.18 | -0.66 1.02 -0.05 |
| O15 | -1.45 -0.08 -0.67 | -1.34 2.07 -1.42 | 0.04 -0.57 -2.08 | -1.16 -0.15 -0.41 | -0.07 -0.36 -1.02 | 0.70 -1.15 0.51 |
| O16 | -1.17 -0.36 -1.14 | -0.31 0.47 -1.01 | -1.20 0.75 0.21 | -0.11 0.47 -0.88 | 0.51 -0.17 -0.78 | 0.34 -1.45 0.04 |
| O17 | -0.48 -1.02 0.45 | 0.38 -0.43 1.10 | 0.76 -0.36 1.30 | 0.54 0.14 0.75 | 0.07 0.64 0.19 | -1.15 1.23 0.17 |
| O18 | 0.12 1.01 0.85 | -0.68 1.71 -0.62 | -0.58 -0.53 0.39 | -0.71 1.30 -0.73 | 0.44 0.15 0.81 | 0.75 -0.25 0.63 |
| O19 | 1.74 1.79 1.91 | -0.15 0.90 1.13 | 0.51 0.01 2.19 | 0.15 0.05 -0.24 | 0.63 -0.01 0.46 | 0.06 -1.12 -0.69 |
| O20 | 3.35 1.95 -1.35 | 1.35 1.74 -0.55 | 0.83 0.28 0.10 | 0.12 0.15 0.47 | 0.10 0.20 -0.02 | -0.33 -0.36 1.08 |
| O21 | -0.92 -0.16 -0.58 | -1.10 0.06 1.24 | -1.37 0.32 -1.74 | -0.63 0.83 0.71 | 0.72 -0.35 0.48 | -0.63 -0.62 -0.89 |
| O22 | -1.30 0.08 -0.32 | -2.10 -0.62 1.83 | -1.42 0.66 -0.42 | -0.24 1.18 -0.31 | -0.41 -0.09 -0.84 | -0.44 -0.24 0.60 |
| O23 | -0.68 0.34 0.67 | 0.45 -0.57 0.28 | -0.66 -0.73 -0.24 | -0.12 -0.85 0.43 | -0.83 -0.42 0.05 | 0.82 0.79 -0.10 |
| O24 | -0.13 -0.11 -0.28 | 0.17 1.08 0.60 | -2.10 0.97 -0.08 | 2.06 0.11 1.39 | -1.88 0.27 -0.23 | 1.09 0.41 -0.67 |
| Si1 | 1.55 1.15 0.07 | 0.86 0.23 0.32 | 0.39 -0.47 0.68 | -0.02 -0.37 0.12 | -0.09 -0.14 0.44 | 0.07 0.18 -0.10 |
| Si2 | 1.53 -0.50 -0.52 | 1.02 -0.85 -0.10 | 0.05 -0.22 -1.08 | -0.30 -0.79 -0.40 | -0.61 -0.03 0.72 | -0.77 1.11 0.32 |
| Si3 | 2.19 1.10 0.80 | 0.56 0.39 0.30 | 0.38 -1.20 -0.41 | -0.62 0.17 -1.37 | 0.98 -0.24 0.79 | 0.34 0.82 -0.48 |
| Si4 | 1.55 0.79 -0.40 | 0.16 0.62 0.16 | 0.61 -0.28 0.66 | -0.16 0.19 0.44 | 0.54 -0.01 0.09 | 0.11 -0.53 0.32 |
| Si5 | -0.18 0.51 -0.11 | -0.47 1.67 -0.78 | -0.51 -0.19 -0.54 | -0.62 0.56 -0.74 | 0.19 -0.12 -0.10 | 0.70 -0.58 0.37 |
| Cu1 | 1.77 -0.33 0.51 | 0.98 0.46 -0.46 | 0.36 -0.10 0.73 | 0.03 -0.90 0.02 | -0.23 0.27 0.10 | -0.34 -0.05 -0.28 |
| Cu2 | 1.64 1.60 0.58 | -0.39 0.01 0.64 | -0.08 -0.06 1.55 | -0.54 -0.32 0.09 | 0.71 0.21 -0.04 | 0.58 -0.97 -0.93 |
| Cu3 | -1.49 0.32 -0.70 | -2.27 1.79 -0.35 | -0.84 0.08 -1.43 | -0.50 0.97 -0.76 | -0.29 -0.24 -0.99 | 0.36 -1.31 0.86 |
| Cu4 | -1.18 -0.48 0.35 | -0.30 -1.14 -0.69 | -0.88 0.53 0.39 | 1.14 0.77 0.85 | 0.38 -0.37 -0.35 | 0.62 -1.26 0.12 |
| Cu5 | -1.34 0.44 0.63 | -0.72 0.59 -0.17 | -0.69 0.50 1.08 | 0.18 -0.85 0.43 | -0.19 0.27 0.24 | 0.15 0.14 0.25 |
| Cu6 | -1.89 -1.38 -0.92 | -0.21 -0.20 -0.57 | -0.31 1.02 1.84 | -0.29 0.37 -0.45 | 0.36 -0.28 -0.69 | -0.75 -0.13 -0.21 |
| Cu7 | 0.05 -0.73 -0.07 | 1.66 -0.79 -0.41 | -0.49 1.16 -0.92 | -0.30 -0.37 1.21 | -0.29 0.48 0.12 | 0.20 0.90 -0.13 |
| Cu8 | -1.26 -0.25 -1.31 | -0.78 -0.69 0.46 | -0.52 -0.35 -0.13 | 0.39 0.44 1.14 | 0.13 -0.09 -0.52 | 0.41 -0.62 0.63 |
| Se1 | -0.73 -0.50 0.38 | -0.06 -2.15 -0.15 | 0.63 -0.02 0.46 | 0.30 -0.10 -0.77 | -0.24 0.12 0.71 | 0.21 -0.34 0.05 |
| Se2 | -2.62 -1.70 0.26 | -0.56 0.28 0.14 | 1.36 0.64 3.71 | 1.18 0.26 0.78 | -0.04 0.58 -0.64 | -0.95 0.52 -0.09 |
| Se3 | -1.41 0.14 -0.13 | -1.20 0.94 1.36 | -2.02 0.49 -1.20 | 0.47 1.23 1.53 | -0.43 -0.23 -1.75 | 0.09 -0.49 -0.03 |
| Sr1 | 1.03 0.37 -0.38 | 1.49 -1.17 -0.68 | 1.66 -0.90 -1.82 | 0.07 -0.38 0.29 | 0.22 0.30 -0.17 | -0.36 1.01 0.44 |
| Sr2 | -3.08 -0.42 1.36 | 1.61 0.44 -0.96 | -0.57 0.54 -1.42 | -0.26 -0.81 -0.33 | 0.12 0.41 -0.61 | 0.96 0.92 -0.40 |
| Sr3 | -1.70 -0.23 0.02 | -0.72 -0.37 0.48 | 0.53 0.45 0.12 | 1.01 -0.40 1.22 | -0.15 -0.06 -0.11 | -0.94 0.18 0.10 |
| Sr4 | 0.41 -0.98 -1.79 | -0.23 -1.85 -1.43 | 0.06 -0.11 1.70 | -0.88 0.30 -0.42 | -0.23 -0.69 0.17 | 0.26 -0.99 -1.87 |

They add this to e, in C/m²:

```
-0.351   0.093   0.001  -0.026   0.116   0.149
 0.054  -0.192   0.045  -0.112  -0.066  -0.026
-0.194  -0.351   0.245   0.178  -0.135  -0.133
```

So the whole tensor is:

```
-0.289   0.085  -0.033  -0.037   0.088   0.080
-0.008  -0.175   0.103  -0.036  -0.032  -0.011
-0.189  -0.218   0.155   0.192  -0.140  -0.105
```

Its largest entry has a size of 0.29 ± 0.01 C/m². Worked out again, it changes by 0.002 with every frequency raised by 0.06%, as the tests moved the first frozen mode, with its noise added in quadrature.

The same shifts lower the elastic constants by ΛᵀΦ⁻¹Λ/V, from a mean of 238.1 GPa for C₁₁, C₂₂ and C₃₃ with the atoms held to 91.9. At zero field, in GPa, they are:

```
 76.0   37.5   41.7   10.2    0.3    6.5
 37.5  115.1   55.4   13.6    0.4   -1.0
 41.7   55.4   84.6   10.8    0.9    0.7
 10.2   13.6   10.8   30.2    3.2    0.5
  0.3    0.4    0.9    3.2   23.4    2.5
  6.5   -1.0    0.7    0.5    2.5   25.7
```

The response to a stress is d = e C⁻¹, in pC/N:

```
-5.70   2.27   1.00  -1.10   3.42   4.28
-0.40  -2.97   3.48  -0.80  -1.29  -0.38
-4.49  -4.25   5.85   8.48  -6.95  -2.74
```

Over all directions, the largest longitudinal coefficient, the charge on two faces for a force across them, is 8.8 ± 0.2 pC/N, along (-0.29, 0.29, 0.91). Worked out again, it changes by 0.12 with every frequency raised by 0.06%, as the tests moved the first frozen mode, with its noise added in quadrature; by 0.01 with the Born charges raised by the program's estimate of their error. In quadrature those give 0.12. The strained cells' mesh, cutoff and step weren't tested, and aren't in these error bars. In Kelvin's form, which doubles the shear constants, the lowest eigenvalue of the elastic constants is 33.8 GPa.

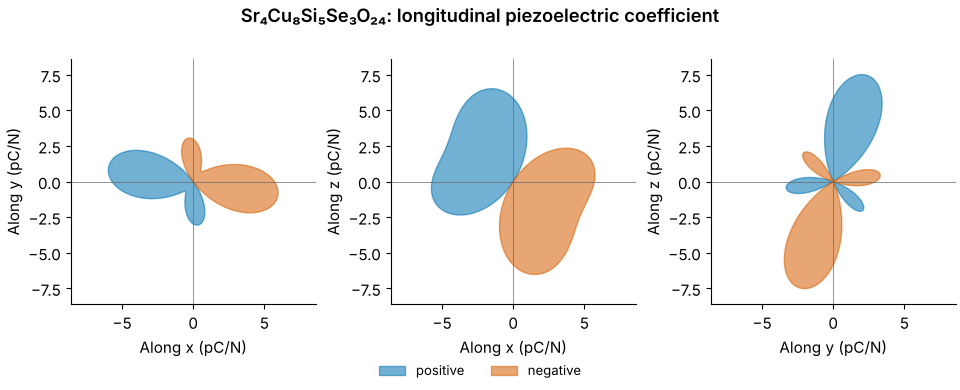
The longitudinal piezoelectric coefficient of polymorph S12 of Sr4Cu8Si5Se3O24 in the three Cartesian planes. The distance from the centre is its size along that direction, and the colour its sign. A plane that looks empty has almost none.

## Polarisation

The point group 1 is polar. A polarisation has a meaning only against a non-polar reference, and the nearest centrosymmetric arrangement that was found in this cell needs an atom to move by 2.23 Å, so none is given.

## Second harmonics

Third-order perturbation theory in r²SCAN gives the electrons' static second-order susceptibility, half of which is the second-harmonic tensor. In pm/V, with the harmonic's polarisation as rows and the pump's pairs xx, yy, zz, yz, xz and xy as columns, it returned the susceptibility:

```
 4.4745   3.8451  -0.0065  -2.8345   4.1677   2.7737
 2.7737  -0.9574  -4.3217   6.2959  -2.8345   3.8451
 4.1677   6.2959   8.3982  -4.3217  -0.0065  -2.8345
```

Halved and averaged over the symmetry, that is:

```
 2.237   1.923  -0.003  -1.417   2.084   1.387
 1.387  -0.479  -2.161   3.148  -1.417   1.923
 2.084   3.148   4.199  -2.161  -0.003  -1.417
```

The largest static second-harmonic coefficient is d₃₃ = 4.1991 ± 0.0016 pm/V, and the root mean square for a powder is 4.43. That error bar is the program's own estimate, and leaves out the cutoff and the relaxation's tolerance, which can matter more. These are the limits at long wavelength. The indices' dispersion, which decides whether the phases can be matched, isn't included.

The error bars are numerical, and rounded up. They leave out the functional's own error, which is usually the larger, and all effects of temperature.

These are this log's own runs. The modes and the unstrained crystal's tensors are from those of the earlier logs, whose wall times name their builds.

```
Our DFT code, r²SCAN+rVV10, the stress and forces of a strained cell: 44 atoms (P1 at rest), 5×5×3 k-points, 500 eV, 36 s (median of 12 runs) on one NVIDIA H100 GPU
```

## Limits

All values are at 0 K, for a single domain.
